# Local structure and the atoms' vibrations: SrNb5Pt3, polymorph F1

SrNb5Pt3 is treated as an alloy, with no charges.

The phonons here are calculated in the learned interatomic potential that was used for the structure search.

Total scattering and X-ray absorption fine structure see distances between atoms, blurred by vibration. Neighbours tend to move together, so the blur is less than their separate motions would give. For two atoms joined by the unit vector d, the mean square relative displacement is σ² = d·U₁·d + d·U₂·d − 2⟨(d·u₁)(d·u₂)⟩, where U is an atom's own mean square displacement and the last term is summed over all the phonons with their phases.

Polymorph F1's values are those of ordering F1-1 (P1, 36 atoms) alone. It stands for 100% of the weight at 300 K, which is its own and that of any other orderings that weren't calculated and are assigned to it. It is periodic, so disorder among the sites isn't included.

## Polymorph F1

The phonons are the learned potential's, from a supercell of 2196 atoms and a mesh of 10×10×4 wave vectors. Distances are those of its static structure, with no thermal expansion.

### Near contacts

Each row is a set of contacts that symmetry makes equal, in the first shell of its two elements. Two elements are listed if their shortest distance is within 1.25 times the larger of their nearest-neighbour distances. A shell ends at the widest gap in their distances that begins within 1.35 times the shortest. σ² is in Å². The last column is the share of the two atoms' separate motion at 300 K that their moving together removes.

| Pair | Length (Å) | In the primitive cell | σ² at 20 K | σ² at 100 K | σ² at 200 K | σ² at 300 K | σ² at 450 K | σ² at 600 K | Correlation |
| --- | --- | --- | --- | --- | --- | --- | --- | --- | --- |
| Sr–Sr | 3.171 | 1 | 0.0025 | 0.0034 | 0.0056 | 0.0080 | 0.0117 | 0.0155 | 48% |
| Sr–Sr | 3.189 | 1 | 0.0026 | 0.0035 | 0.0057 | 0.0082 | 0.0121 | 0.0160 | 49% |
| Sr–Sr | 3.217 | 1 | 0.0026 | 0.0035 | 0.0058 | 0.0084 | 0.0123 | 0.0163 | 48% |
| Sr–Sr | 3.235 | 1 | 0.0026 | 0.0035 | 0.0057 | 0.0082 | 0.0120 | 0.0159 | 47% |
| Sr–Sr | 3.343 | 1 | 0.0029 | 0.0040 | 0.0068 | 0.0099 | 0.0145 | 0.0192 | 47% |
| Sr–Sr | 3.348 | 1 | 0.0028 | 0.0040 | 0.0067 | 0.0097 | 0.0142 | 0.0189 | 45% |
| Sr–Sr | 3.350 | 1 | 0.0028 | 0.0040 | 0.0067 | 0.0097 | 0.0142 | 0.0189 | 45% |
| Sr–Sr | 3.355 | 1 | 0.0029 | 0.0041 | 0.0069 | 0.0099 | 0.0146 | 0.0194 | 47% |
| Sr–Nb | 3.647 | 1 | 0.0028 | 0.0042 | 0.0071 | 0.0103 | 0.0152 | 0.0202 | 25% |
| Sr–Nb | 3.648 | 1 | 0.0028 | 0.0042 | 0.0072 | 0.0104 | 0.0153 | 0.0203 | 25% |
| Sr–Nb | 3.695 | 1 | 0.0028 | 0.0042 | 0.0073 | 0.0105 | 0.0155 | 0.0206 | 23% |
| Sr–Nb | 3.706 | 1 | 0.0028 | 0.0043 | 0.0073 | 0.0106 | 0.0156 | 0.0207 | 22% |
| Sr–Nb | 3.762 | 1 | 0.0029 | 0.0045 | 0.0078 | 0.0114 | 0.0169 | 0.0224 | 21% |
| Sr–Nb | 3.776 | 1 | 0.0029 | 0.0046 | 0.0079 | 0.0115 | 0.0169 | 0.0225 | 20% |
| Sr–Nb | 3.792 | 1 | 0.0029 | 0.0047 | 0.0081 | 0.0119 | 0.0175 | 0.0233 | 16% |
| Sr–Nb | 3.793 | 1 | 0.0029 | 0.0047 | 0.0082 | 0.0119 | 0.0176 | 0.0234 | 16% |
| Sr–Pt | 3.211 | 1 | 0.0025 | 0.0040 | 0.0070 | 0.0102 | 0.0151 | 0.0201 | 35% |
| Sr–Pt | 3.212 | 1 | 0.0025 | 0.0040 | 0.0071 | 0.0103 | 0.0153 | 0.0203 | 35% |
| Sr–Pt | 3.213 | 1 | 0.0025 | 0.0040 | 0.0070 | 0.0102 | 0.0151 | 0.0201 | 34% |
| Sr–Pt | 3.213 | 1 | 0.0025 | 0.0040 | 0.0070 | 0.0102 | 0.0151 | 0.0200 | 34% |
| Sr–Pt | 3.252 | 1 | 0.0026 | 0.0044 | 0.0080 | 0.0117 | 0.0173 | 0.0230 | 27% |
| Sr–Pt | 3.255 | 1 | 0.0026 | 0.0045 | 0.0080 | 0.0117 | 0.0173 | 0.0230 | 27% |
| Sr–Pt | 3.255 | 1 | 0.0026 | 0.0044 | 0.0080 | 0.0117 | 0.0173 | 0.0230 | 26% |
| Sr–Pt | 3.255 | 1 | 0.0026 | 0.0045 | 0.0081 | 0.0119 | 0.0176 | 0.0234 | 27% |
| Sr–Pt | 3.271 | 1 | 0.0026 | 0.0042 | 0.0075 | 0.0109 | 0.0162 | 0.0215 | 26% |
| Sr–Pt | 3.272 | 1 | 0.0025 | 0.0042 | 0.0074 | 0.0108 | 0.0160 | 0.0212 | 26% |
| Sr–Pt | 3.272 | 1 | 0.0026 | 0.0043 | 0.0077 | 0.0113 | 0.0168 | 0.0223 | 27% |
| Sr–Pt | 3.273 | 1 | 0.0027 | 0.0046 | 0.0082 | 0.0120 | 0.0178 | 0.0236 | 26% |
| Sr–Pt | 3.275 | 1 | 0.0027 | 0.0046 | 0.0083 | 0.0122 | 0.0181 | 0.0240 | 26% |
| Sr–Pt | 3.275 | 1 | 0.0026 | 0.0043 | 0.0076 | 0.0111 | 0.0165 | 0.0219 | 26% |
| Sr–Pt | 3.276 | 1 | 0.0027 | 0.0046 | 0.0082 | 0.0120 | 0.0178 | 0.0237 | 26% |
| Sr–Pt | 3.276 | 1 | 0.0026 | 0.0044 | 0.0079 | 0.0115 | 0.0171 | 0.0227 | 26% |
| Sr–Pt | 3.277 | 1 | 0.0027 | 0.0046 | 0.0082 | 0.0120 | 0.0178 | 0.0236 | 26% |
| Sr–Pt | 3.278 | 1 | 0.0026 | 0.0043 | 0.0077 | 0.0113 | 0.0168 | 0.0223 | 26% |
| Sr–Pt | 3.278 | 1 | 0.0025 | 0.0042 | 0.0075 | 0.0110 | 0.0163 | 0.0217 | 25% |
| Sr–Pt | 3.283 | 1 | 0.0026 | 0.0044 | 0.0079 | 0.0115 | 0.0171 | 0.0227 | 25% |
| Sr–Pt | 3.288 | 1 | 0.0026 | 0.0044 | 0.0078 | 0.0114 | 0.0169 | 0.0225 | 24% |
| Sr–Pt | 3.290 | 1 | 0.0027 | 0.0045 | 0.0081 | 0.0119 | 0.0176 | 0.0234 | 24% |
| Sr–Pt | 3.291 | 1 | 0.0026 | 0.0043 | 0.0077 | 0.0113 | 0.0167 | 0.0222 | 24% |
| Sr–Pt | 3.297 | 1 | 0.0027 | 0.0045 | 0.0081 | 0.0118 | 0.0176 | 0.0233 | 24% |
| Sr–Pt | 3.306 | 1 | 0.0027 | 0.0045 | 0.0081 | 0.0119 | 0.0176 | 0.0234 | 22% |
| Sr–Pt | 3.309 | 1 | 0.0027 | 0.0047 | 0.0084 | 0.0124 | 0.0184 | 0.0244 | 22% |
| Sr–Pt | 3.310 | 1 | 0.0026 | 0.0045 | 0.0080 | 0.0117 | 0.0174 | 0.0231 | 22% |
| Sr–Pt | 3.317 | 1 | 0.0027 | 0.0047 | 0.0084 | 0.0123 | 0.0183 | 0.0243 | 22% |
| Sr–Pt | 3.332 | 1 | 0.0028 | 0.0051 | 0.0093 | 0.0136 | 0.0203 | 0.0269 | 21% |
| Sr–Pt | 3.335 | 1 | 0.0028 | 0.0051 | 0.0092 | 0.0136 | 0.0202 | 0.0268 | 20% |
| Sr–Pt | 3.335 | 1 | 0.0028 | 0.0051 | 0.0093 | 0.0136 | 0.0203 | 0.0269 | 21% |
| Sr–Pt | 3.335 | 1 | 0.0028 | 0.0052 | 0.0094 | 0.0139 | 0.0206 | 0.0274 | 21% |
| Nb–Nb | 2.777 | 1 | 0.0018 | 0.0022 | 0.0033 | 0.0046 | 0.0066 | 0.0088 | 45% |
| Nb–Nb | 2.777 | 1 | 0.0018 | 0.0022 | 0.0033 | 0.0046 | 0.0066 | 0.0088 | 45% |
| Nb–Nb | 2.777 | 1 | 0.0018 | 0.0022 | 0.0033 | 0.0046 | 0.0066 | 0.0088 | 46% |
| Nb–Nb | 2.777 | 1 | 0.0018 | 0.0022 | 0.0033 | 0.0046 | 0.0066 | 0.0088 | 46% |
| Nb–Nb | 2.784 | 1 | 0.0018 | 0.0021 | 0.0031 | 0.0042 | 0.0061 | 0.0081 | 46% |
| Nb–Nb | 2.784 | 1 | 0.0018 | 0.0021 | 0.0031 | 0.0042 | 0.0061 | 0.0081 | 46% |
| Nb–Nb | 2.785 | 1 | 0.0018 | 0.0021 | 0.0031 | 0.0043 | 0.0061 | 0.0081 | 46% |
| Nb–Nb | 2.786 | 1 | 0.0018 | 0.0021 | 0.0031 | 0.0043 | 0.0062 | 0.0081 | 46% |
| Nb–Nb | 2.787 | 1 | 0.0019 | 0.0022 | 0.0033 | 0.0047 | 0.0068 | 0.0089 | 45% |
| Nb–Nb | 2.787 | 1 | 0.0019 | 0.0022 | 0.0033 | 0.0047 | 0.0068 | 0.0089 | 45% |
| Nb–Nb | 2.787 | 1 | 0.0019 | 0.0022 | 0.0033 | 0.0047 | 0.0068 | 0.0089 | 45% |
| Nb–Nb | 2.787 | 1 | 0.0019 | 0.0022 | 0.0033 | 0.0047 | 0.0068 | 0.0089 | 45% |
| Nb–Nb | 2.788 | 1 | 0.0018 | 0.0021 | 0.0031 | 0.0043 | 0.0062 | 0.0082 | 46% |
| Nb–Nb | 2.789 | 1 | 0.0018 | 0.0021 | 0.0031 | 0.0043 | 0.0062 | 0.0082 | 46% |
| Nb–Nb | 2.790 | 1 | 0.0018 | 0.0021 | 0.0031 | 0.0043 | 0.0062 | 0.0082 | 46% |
| Nb–Nb | 2.790 | 1 | 0.0018 | 0.0021 | 0.0031 | 0.0043 | 0.0062 | 0.0082 | 46% |
| Nb–Nb | 2.845 | 1 | 0.0019 | 0.0023 | 0.0035 | 0.0050 | 0.0072 | 0.0095 | 41% |
| Nb–Nb | 2.845 | 1 | 0.0019 | 0.0023 | 0.0035 | 0.0050 | 0.0072 | 0.0095 | 41% |
| Nb–Nb | 2.845 | 1 | 0.0019 | 0.0023 | 0.0035 | 0.0050 | 0.0072 | 0.0095 | 41% |
| Nb–Nb | 2.845 | 1 | 0.0019 | 0.0023 | 0.0035 | 0.0050 | 0.0072 | 0.0095 | 40% |
| Nb–Nb | 2.845 | 1 | 0.0019 | 0.0023 | 0.0035 | 0.0050 | 0.0072 | 0.0095 | 40% |
| Nb–Nb | 2.845 | 1 | 0.0019 | 0.0023 | 0.0035 | 0.0050 | 0.0072 | 0.0095 | 40% |
| Nb–Nb | 2.845 | 1 | 0.0019 | 0.0023 | 0.0035 | 0.0050 | 0.0072 | 0.0095 | 40% |
| Nb–Nb | 2.846 | 1 | 0.0019 | 0.0023 | 0.0035 | 0.0050 | 0.0072 | 0.0095 | 41% |
| Nb–Nb | 2.847 | 1 | 0.0021 | 0.0027 | 0.0043 | 0.0061 | 0.0090 | 0.0118 | 39% |
| Nb–Nb | 2.848 | 1 | 0.0021 | 0.0027 | 0.0043 | 0.0061 | 0.0090 | 0.0118 | 39% |
| Nb–Nb | 2.848 | 1 | 0.0021 | 0.0027 | 0.0043 | 0.0061 | 0.0090 | 0.0118 | 39% |
| Nb–Nb | 2.848 | 1 | 0.0021 | 0.0027 | 0.0043 | 0.0061 | 0.0090 | 0.0118 | 39% |
| Nb–Nb | 2.856 | 1 | 0.0021 | 0.0028 | 0.0045 | 0.0064 | 0.0094 | 0.0125 | 37% |
| Nb–Nb | 2.856 | 1 | 0.0021 | 0.0028 | 0.0045 | 0.0064 | 0.0094 | 0.0125 | 37% |
| Nb–Nb | 2.857 | 1 | 0.0021 | 0.0028 | 0.0045 | 0.0065 | 0.0095 | 0.0125 | 37% |
| Nb–Nb | 2.857 | 1 | 0.0021 | 0.0028 | 0.0045 | 0.0065 | 0.0094 | 0.0125 | 37% |
| Nb–Nb | 2.858 | 1 | 0.0019 | 0.0024 | 0.0037 | 0.0052 | 0.0075 | 0.0099 | 45% |
| Nb–Nb | 2.860 | 1 | 0.0019 | 0.0024 | 0.0037 | 0.0052 | 0.0076 | 0.0100 | 45% |
| Nb–Nb | 2.862 | 1 | 0.0019 | 0.0024 | 0.0037 | 0.0052 | 0.0076 | 0.0100 | 45% |
| Nb–Nb | 2.864 | 1 | 0.0019 | 0.0024 | 0.0037 | 0.0053 | 0.0076 | 0.0101 | 45% |
| Nb–Nb | 2.870 | 1 | 0.0019 | 0.0023 | 0.0035 | 0.0050 | 0.0072 | 0.0095 | 44% |
| Nb–Nb | 2.872 | 1 | 0.0019 | 0.0023 | 0.0036 | 0.0050 | 0.0073 | 0.0096 | 44% |
| Nb–Nb | 2.874 | 1 | 0.0019 | 0.0023 | 0.0036 | 0.0050 | 0.0073 | 0.0096 | 43% |
| Nb–Nb | 2.875 | 1 | 0.0019 | 0.0023 | 0.0036 | 0.0050 | 0.0073 | 0.0096 | 43% |
| Nb–Nb | 2.878 | 1 | 0.0020 | 0.0025 | 0.0039 | 0.0054 | 0.0079 | 0.0104 | 43% |
| Nb–Nb | 2.880 | 1 | 0.0020 | 0.0025 | 0.0039 | 0.0055 | 0.0080 | 0.0105 | 43% |
| Nb–Nb | 2.882 | 1 | 0.0020 | 0.0025 | 0.0039 | 0.0055 | 0.0080 | 0.0106 | 43% |
| Nb–Nb | 2.884 | 1 | 0.0020 | 0.0025 | 0.0039 | 0.0055 | 0.0080 | 0.0106 | 43% |
| Nb–Nb | 2.931 | 1 | 0.0020 | 0.0026 | 0.0040 | 0.0057 | 0.0083 | 0.0109 | 41% |
| Nb–Nb | 2.934 | 1 | 0.0020 | 0.0026 | 0.0040 | 0.0057 | 0.0083 | 0.0110 | 41% |
| Nb–Nb | 2.936 | 1 | 0.0020 | 0.0026 | 0.0040 | 0.0057 | 0.0083 | 0.0110 | 41% |
| Nb–Nb | 2.937 | 1 | 0.0020 | 0.0026 | 0.0041 | 0.0058 | 0.0084 | 0.0111 | 40% |
| Nb–Nb | 3.035 | 1 | 0.0019 | 0.0024 | 0.0036 | 0.0051 | 0.0074 | 0.0098 | 43% |
| Nb–Nb | 3.044 | 1 | 0.0021 | 0.0028 | 0.0044 | 0.0062 | 0.0091 | 0.0120 | 44% |
| Nb–Nb | 3.045 | 1 | 0.0021 | 0.0028 | 0.0044 | 0.0062 | 0.0091 | 0.0120 | 44% |
| Nb–Nb | 3.059 | 1 | 0.0021 | 0.0025 | 0.0040 | 0.0056 | 0.0081 | 0.0108 | 40% |
| Nb–Nb | 3.075 | 1 | 0.0020 | 0.0024 | 0.0037 | 0.0052 | 0.0075 | 0.0099 | 44% |
| Nb–Nb | 3.076 | 1 | 0.0020 | 0.0024 | 0.0037 | 0.0052 | 0.0075 | 0.0099 | 44% |
| Nb–Nb | 3.092 | 1 | 0.0025 | 0.0042 | 0.0072 | 0.0104 | 0.0154 | 0.0204 | 31% |
| Nb–Nb | 3.102 | 1 | 0.0021 | 0.0029 | 0.0046 | 0.0065 | 0.0096 | 0.0126 | 44% |
| Nb–Nb | 3.122 | 1 | 0.0018 | 0.0021 | 0.0031 | 0.0042 | 0.0061 | 0.0081 | 41% |
| Nb–Nb | 3.153 | 1 | 0.0020 | 0.0025 | 0.0039 | 0.0055 | 0.0080 | 0.0105 | 37% |
| Nb–Nb | 3.198 | 1 | 0.0019 | 0.0026 | 0.0041 | 0.0058 | 0.0084 | 0.0112 | 36% |
| Nb–Nb | 3.200 | 1 | 0.0020 | 0.0026 | 0.0042 | 0.0059 | 0.0086 | 0.0114 | 36% |
| Nb–Nb | 3.208 | 1 | 0.0020 | 0.0026 | 0.0042 | 0.0059 | 0.0086 | 0.0114 | 36% |
| Nb–Nb | 3.210 | 1 | 0.0019 | 0.0026 | 0.0041 | 0.0058 | 0.0085 | 0.0112 | 36% |
| Nb–Nb | 3.253 | 1 | 0.0021 | 0.0025 | 0.0039 | 0.0055 | 0.0081 | 0.0106 | 36% |
| Nb–Nb | 3.285 | 1 | 0.0018 | 0.0022 | 0.0034 | 0.0047 | 0.0069 | 0.0091 | 34% |
| Nb–Nb | 3.305 | 1 | 0.0023 | 0.0036 | 0.0062 | 0.0089 | 0.0131 | 0.0174 | 24% |
| Nb–Nb | 3.308 | 1 | 0.0021 | 0.0027 | 0.0043 | 0.0061 | 0.0089 | 0.0118 | 37% |
| Nb–Nb | 3.314 | 1 | 0.0021 | 0.0029 | 0.0046 | 0.0066 | 0.0097 | 0.0128 | 31% |
| Nb–Nb | 3.315 | 1 | 0.0025 | 0.0041 | 0.0070 | 0.0102 | 0.0151 | 0.0200 | 33% |
| Nb–Nb | 3.316 | 1 | 0.0021 | 0.0027 | 0.0043 | 0.0062 | 0.0090 | 0.0119 | 37% |
| Nb–Nb | 3.319 | 1 | 0.0020 | 0.0026 | 0.0041 | 0.0058 | 0.0084 | 0.0111 | 36% |
| Nb–Nb | 3.320 | 1 | 0.0020 | 0.0026 | 0.0041 | 0.0058 | 0.0084 | 0.0111 | 36% |
| Nb–Nb | 3.327 | 1 | 0.0018 | 0.0022 | 0.0032 | 0.0045 | 0.0065 | 0.0086 | 39% |
| Nb–Nb | 3.328 | 1 | 0.0021 | 0.0029 | 0.0046 | 0.0066 | 0.0096 | 0.0127 | 34% |
| Nb–Nb | 3.334 | 1 | 0.0019 | 0.0022 | 0.0033 | 0.0046 | 0.0067 | 0.0088 | 36% |
| Nb–Nb | 3.347 | 1 | 0.0020 | 0.0025 | 0.0039 | 0.0054 | 0.0079 | 0.0105 | 32% |
| Nb–Nb | 3.348 | 1 | 0.0022 | 0.0029 | 0.0046 | 0.0066 | 0.0097 | 0.0128 | 29% |
| Nb–Nb | 3.349 | 1 | 0.0020 | 0.0025 | 0.0039 | 0.0055 | 0.0080 | 0.0105 | 32% |
| Nb–Nb | 3.352 | 1 | 0.0020 | 0.0025 | 0.0039 | 0.0055 | 0.0080 | 0.0105 | 32% |
| Nb–Nb | 3.353 | 1 | 0.0025 | 0.0040 | 0.0068 | 0.0098 | 0.0145 | 0.0192 | 24% |
| Nb–Nb | 3.353 | 1 | 0.0025 | 0.0040 | 0.0068 | 0.0099 | 0.0146 | 0.0193 | 23% |
| Nb–Nb | 3.353 | 1 | 0.0022 | 0.0031 | 0.0050 | 0.0071 | 0.0105 | 0.0138 | 33% |
| Nb–Nb | 3.354 | 1 | 0.0020 | 0.0025 | 0.0039 | 0.0055 | 0.0080 | 0.0105 | 32% |
| Nb–Nb | 3.354 | 1 | 0.0025 | 0.0040 | 0.0068 | 0.0098 | 0.0145 | 0.0192 | 24% |
| Nb–Nb | 3.354 | 1 | 0.0025 | 0.0040 | 0.0068 | 0.0099 | 0.0146 | 0.0193 | 23% |
| Nb–Nb | 3.354 | 1 | 0.0022 | 0.0031 | 0.0050 | 0.0071 | 0.0105 | 0.0138 | 33% |
| Nb–Nb | 3.357 | 2 | 0.0022 | 0.0029 | 0.0047 | 0.0066 | 0.0097 | 0.0128 | 27% |
| Nb–Nb | 3.357 | 2 | 0.0022 | 0.0029 | 0.0046 | 0.0066 | 0.0097 | 0.0128 | 27% |
| Nb–Nb | 3.364 | 1 | 0.0019 | 0.0022 | 0.0034 | 0.0047 | 0.0068 | 0.0089 | 35% |
| Nb–Nb | 3.370 | 1 | 0.0021 | 0.0030 | 0.0048 | 0.0069 | 0.0102 | 0.0134 | 31% |
| Nb–Nb | 3.371 | 1 | 0.0021 | 0.0028 | 0.0045 | 0.0064 | 0.0094 | 0.0124 | 28% |
| Nb–Nb | 3.372 | 1 | 0.0019 | 0.0023 | 0.0034 | 0.0048 | 0.0069 | 0.0091 | 35% |
| Nb–Nb | 3.384 | 1 | 0.0021 | 0.0030 | 0.0048 | 0.0068 | 0.0100 | 0.0132 | 28% |
| Nb–Pt | 2.693 | 1 | 0.0018 | 0.0024 | 0.0040 | 0.0058 | 0.0085 | 0.0112 | 62% |
| Nb–Pt | 2.693 | 1 | 0.0018 | 0.0024 | 0.0040 | 0.0058 | 0.0085 | 0.0112 | 62% |
| Nb–Pt | 2.693 | 1 | 0.0018 | 0.0024 | 0.0040 | 0.0058 | 0.0085 | 0.0112 | 62% |
| Nb–Pt | 2.694 | 1 | 0.0018 | 0.0024 | 0.0040 | 0.0058 | 0.0085 | 0.0113 | 62% |
| Nb–Pt | 2.695 | 1 | 0.0017 | 0.0023 | 0.0037 | 0.0053 | 0.0078 | 0.0104 | 57% |
| Nb–Pt | 2.701 | 1 | 0.0017 | 0.0023 | 0.0038 | 0.0055 | 0.0080 | 0.0106 | 57% |
| Nb–Pt | 2.701 | 1 | 0.0017 | 0.0023 | 0.0038 | 0.0055 | 0.0080 | 0.0106 | 58% |
| Nb–Pt | 2.701 | 1 | 0.0017 | 0.0023 | 0.0038 | 0.0055 | 0.0080 | 0.0106 | 57% |
| Nb–Pt | 2.705 | 1 | 0.0017 | 0.0024 | 0.0039 | 0.0056 | 0.0082 | 0.0108 | 57% |
| Nb–Pt | 2.706 | 1 | 0.0017 | 0.0024 | 0.0039 | 0.0056 | 0.0082 | 0.0109 | 58% |
| Nb–Pt | 2.706 | 1 | 0.0018 | 0.0026 | 0.0043 | 0.0062 | 0.0091 | 0.0121 | 64% |
| Nb–Pt | 2.706 | 1 | 0.0017 | 0.0024 | 0.0039 | 0.0055 | 0.0081 | 0.0107 | 56% |
| Nb–Pt | 2.707 | 1 | 0.0018 | 0.0026 | 0.0043 | 0.0062 | 0.0091 | 0.0121 | 64% |
| Nb–Pt | 2.707 | 1 | 0.0018 | 0.0026 | 0.0043 | 0.0062 | 0.0091 | 0.0121 | 64% |
| Nb–Pt | 2.707 | 1 | 0.0018 | 0.0026 | 0.0043 | 0.0062 | 0.0092 | 0.0121 | 64% |
| Nb–Pt | 2.708 | 1 | 0.0017 | 0.0024 | 0.0039 | 0.0056 | 0.0082 | 0.0109 | 58% |
| Nb–Pt | 2.711 | 1 | 0.0017 | 0.0024 | 0.0039 | 0.0057 | 0.0083 | 0.0110 | 57% |
| Nb–Pt | 2.711 | 1 | 0.0017 | 0.0024 | 0.0040 | 0.0057 | 0.0084 | 0.0111 | 56% |
| Nb–Pt | 2.711 | 1 | 0.0017 | 0.0024 | 0.0039 | 0.0056 | 0.0083 | 0.0109 | 57% |
| Nb–Pt | 2.712 | 1 | 0.0017 | 0.0024 | 0.0040 | 0.0057 | 0.0084 | 0.0111 | 56% |
| Nb–Pt | 2.716 | 1 | 0.0017 | 0.0024 | 0.0040 | 0.0058 | 0.0085 | 0.0112 | 57% |
| Nb–Pt | 2.717 | 1 | 0.0017 | 0.0024 | 0.0040 | 0.0058 | 0.0085 | 0.0112 | 56% |
| Nb–Pt | 2.718 | 1 | 0.0017 | 0.0024 | 0.0040 | 0.0058 | 0.0085 | 0.0112 | 56% |
| Nb–Pt | 2.721 | 1 | 0.0015 | 0.0019 | 0.0029 | 0.0041 | 0.0060 | 0.0079 | 52% |
| Nb–Pt | 2.721 | 1 | 0.0018 | 0.0025 | 0.0041 | 0.0058 | 0.0086 | 0.0113 | 56% |
| Nb–Pt | 2.722 | 1 | 0.0015 | 0.0019 | 0.0029 | 0.0041 | 0.0060 | 0.0079 | 52% |
| Nb–Pt | 2.722 | 1 | 0.0015 | 0.0019 | 0.0029 | 0.0041 | 0.0060 | 0.0079 | 52% |
| Nb–Pt | 2.723 | 1 | 0.0015 | 0.0019 | 0.0029 | 0.0041 | 0.0060 | 0.0079 | 52% |
| Nb–Pt | 2.733 | 1 | 0.0018 | 0.0027 | 0.0046 | 0.0066 | 0.0097 | 0.0129 | 56% |
| Nb–Pt | 2.734 | 1 | 0.0018 | 0.0027 | 0.0046 | 0.0066 | 0.0097 | 0.0128 | 56% |
| Nb–Pt | 2.735 | 1 | 0.0017 | 0.0022 | 0.0035 | 0.0050 | 0.0073 | 0.0096 | 52% |
| Nb–Pt | 2.735 | 1 | 0.0017 | 0.0022 | 0.0035 | 0.0050 | 0.0073 | 0.0096 | 52% |
| Nb–Pt | 2.735 | 1 | 0.0018 | 0.0027 | 0.0046 | 0.0066 | 0.0098 | 0.0129 | 56% |
| Nb–Pt | 2.735 | 1 | 0.0018 | 0.0027 | 0.0046 | 0.0066 | 0.0097 | 0.0129 | 56% |
| Nb–Pt | 2.735 | 1 | 0.0017 | 0.0022 | 0.0035 | 0.0050 | 0.0073 | 0.0096 | 52% |
| Nb–Pt | 2.735 | 1 | 0.0017 | 0.0022 | 0.0035 | 0.0050 | 0.0073 | 0.0096 | 52% |
| Nb–Pt | 2.739 | 1 | 0.0018 | 0.0026 | 0.0043 | 0.0062 | 0.0092 | 0.0122 | 58% |
| Nb–Pt | 2.739 | 1 | 0.0018 | 0.0026 | 0.0043 | 0.0063 | 0.0092 | 0.0122 | 58% |
| Nb–Pt | 2.739 | 1 | 0.0018 | 0.0026 | 0.0043 | 0.0062 | 0.0092 | 0.0122 | 58% |
| Nb–Pt | 2.740 | 1 | 0.0018 | 0.0026 | 0.0044 | 0.0063 | 0.0092 | 0.0122 | 58% |
| Nb–Pt | 2.796 | 1 | 0.0018 | 0.0025 | 0.0041 | 0.0059 | 0.0087 | 0.0115 | 49% |
| Nb–Pt | 2.796 | 1 | 0.0018 | 0.0025 | 0.0041 | 0.0059 | 0.0087 | 0.0115 | 49% |
| Nb–Pt | 2.796 | 1 | 0.0018 | 0.0025 | 0.0041 | 0.0059 | 0.0087 | 0.0115 | 49% |
| Nb–Pt | 2.796 | 1 | 0.0018 | 0.0025 | 0.0041 | 0.0059 | 0.0087 | 0.0115 | 49% |
| Nb–Pt | 2.820 | 1 | 0.0018 | 0.0024 | 0.0039 | 0.0056 | 0.0083 | 0.0109 | 45% |
| Nb–Pt | 2.820 | 1 | 0.0018 | 0.0024 | 0.0039 | 0.0056 | 0.0083 | 0.0109 | 45% |
| Nb–Pt | 2.820 | 1 | 0.0018 | 0.0024 | 0.0039 | 0.0056 | 0.0083 | 0.0109 | 45% |
| Nb–Pt | 2.820 | 1 | 0.0018 | 0.0024 | 0.0039 | 0.0056 | 0.0083 | 0.0109 | 45% |
| Nb–Pt | 2.845 | 1 | 0.0018 | 0.0026 | 0.0043 | 0.0062 | 0.0091 | 0.0121 | 39% |
| Nb–Pt | 2.845 | 1 | 0.0018 | 0.0026 | 0.0043 | 0.0062 | 0.0091 | 0.0121 | 39% |
| Nb–Pt | 2.846 | 1 | 0.0018 | 0.0026 | 0.0043 | 0.0062 | 0.0092 | 0.0121 | 39% |
| Nb–Pt | 2.846 | 1 | 0.0018 | 0.0026 | 0.0043 | 0.0062 | 0.0092 | 0.0121 | 39% |
| Nb–Pt | 2.871 | 1 | 0.0018 | 0.0025 | 0.0041 | 0.0059 | 0.0087 | 0.0115 | 36% |
| Nb–Pt | 2.871 | 1 | 0.0018 | 0.0025 | 0.0041 | 0.0059 | 0.0087 | 0.0115 | 36% |
| Nb–Pt | 2.871 | 1 | 0.0018 | 0.0025 | 0.0041 | 0.0059 | 0.0087 | 0.0115 | 36% |
| Nb–Pt | 2.872 | 1 | 0.0018 | 0.0025 | 0.0041 | 0.0059 | 0.0087 | 0.0115 | 36% |
| Nb–Pt | 2.881 | 1 | 0.0018 | 0.0026 | 0.0043 | 0.0061 | 0.0090 | 0.0119 | 37% |
| Nb–Pt | 2.882 | 1 | 0.0018 | 0.0026 | 0.0043 | 0.0061 | 0.0090 | 0.0120 | 37% |
| Nb–Pt | 2.883 | 1 | 0.0018 | 0.0026 | 0.0043 | 0.0061 | 0.0090 | 0.0120 | 37% |
| Nb–Pt | 2.883 | 1 | 0.0018 | 0.0026 | 0.0043 | 0.0061 | 0.0090 | 0.0120 | 37% |
| Nb–Pt | 2.938 | 1 | 0.0021 | 0.0035 | 0.0060 | 0.0088 | 0.0130 | 0.0173 | 31% |
| Nb–Pt | 2.939 | 1 | 0.0021 | 0.0035 | 0.0060 | 0.0088 | 0.0130 | 0.0173 | 31% |
| Nb–Pt | 2.940 | 1 | 0.0021 | 0.0035 | 0.0060 | 0.0088 | 0.0130 | 0.0173 | 31% |
| Nb–Pt | 2.940 | 1 | 0.0021 | 0.0035 | 0.0060 | 0.0088 | 0.0130 | 0.0173 | 31% |
| Nb–Pt | 3.075 | 1 | 0.0017 | 0.0025 | 0.0041 | 0.0060 | 0.0088 | 0.0116 | 40% |
| Nb–Pt | 3.076 | 1 | 0.0017 | 0.0025 | 0.0041 | 0.0059 | 0.0087 | 0.0116 | 40% |
| Nb–Pt | 3.091 | 1 | 0.0018 | 0.0026 | 0.0044 | 0.0063 | 0.0093 | 0.0123 | 34% |
| Nb–Pt | 3.094 | 1 | 0.0018 | 0.0026 | 0.0044 | 0.0064 | 0.0094 | 0.0125 | 34% |
| Nb–Pt | 3.154 | 1 | 0.0020 | 0.0029 | 0.0050 | 0.0073 | 0.0108 | 0.0143 | 28% |
| Nb–Pt | 3.157 | 1 | 0.0020 | 0.0030 | 0.0051 | 0.0074 | 0.0109 | 0.0144 | 28% |
| Nb–Pt | 3.176 | 1 | 0.0019 | 0.0028 | 0.0047 | 0.0069 | 0.0101 | 0.0134 | 35% |
| Nb–Pt | 3.177 | 1 | 0.0019 | 0.0028 | 0.0048 | 0.0069 | 0.0101 | 0.0134 | 35% |
| Nb–Pt | 3.189 | 1 | 0.0018 | 0.0025 | 0.0042 | 0.0061 | 0.0090 | 0.0119 | 35% |
| Nb–Pt | 3.189 | 1 | 0.0018 | 0.0025 | 0.0042 | 0.0061 | 0.0089 | 0.0118 | 35% |
| Nb–Pt | 3.209 | 1 | 0.0018 | 0.0025 | 0.0042 | 0.0061 | 0.0090 | 0.0119 | 31% |
| Nb–Pt | 3.209 | 2 | 0.0018 | 0.0025 | 0.0042 | 0.0061 | 0.0090 | 0.0119 | 31% |
| Nb–Pt | 3.210 | 1 | 0.0018 | 0.0025 | 0.0042 | 0.0061 | 0.0090 | 0.0119 | 31% |
| Nb–Pt | 3.211 | 1 | 0.0019 | 0.0028 | 0.0047 | 0.0067 | 0.0099 | 0.0131 | 30% |
| Nb–Pt | 3.212 | 1 | 0.0019 | 0.0028 | 0.0047 | 0.0067 | 0.0099 | 0.0132 | 30% |
| Nb–Pt | 3.212 | 2 | 0.0019 | 0.0028 | 0.0047 | 0.0067 | 0.0099 | 0.0131 | 30% |
| Nb–Pt | 3.243 | 1 | 0.0023 | 0.0037 | 0.0066 | 0.0096 | 0.0143 | 0.0190 | 20% |
| Nb–Pt | 3.254 | 1 | 0.0023 | 0.0038 | 0.0067 | 0.0099 | 0.0146 | 0.0194 | 19% |
| Pt–Pt | 2.861 | 1 | 0.0015 | 0.0023 | 0.0040 | 0.0058 | 0.0086 | 0.0114 | 39% |
| Pt–Pt | 2.948 | 1 | 0.0017 | 0.0028 | 0.0051 | 0.0074 | 0.0110 | 0.0146 | 23% |
| Pt–Pt | 3.084 | 1 | 0.0024 | 0.0052 | 0.0099 | 0.0147 | 0.0219 | 0.0291 | 17% |
| Pt–Pt | 3.098 | 1 | 0.0021 | 0.0042 | 0.0077 | 0.0114 | 0.0170 | 0.0226 | 12% |
| Pt–Pt | 3.098 | 1 | 0.0021 | 0.0042 | 0.0078 | 0.0115 | 0.0171 | 0.0227 | 12% |
| Pt–Pt | 3.124 | 1 | 0.0023 | 0.0048 | 0.0089 | 0.0132 | 0.0197 | 0.0262 | 17% |
| Pt–Pt | 3.180 | 1 | 0.0024 | 0.0051 | 0.0096 | 0.0142 | 0.0212 | 0.0282 | 13% |
| Pt–Pt | 3.203 | 1 | 0.0028 | 0.0068 | 0.0129 | 0.0192 | 0.0287 | 0.0382 | 8% |
| Pt–Pt | 3.206 | 1 | 0.0028 | 0.0068 | 0.0129 | 0.0192 | 0.0287 | 0.0382 | 8% |
| Pt–Pt | 3.209 | 1 | 0.0028 | 0.0068 | 0.0130 | 0.0193 | 0.0289 | 0.0384 | 7% |
| Pt–Pt | 3.212 | 1 | 0.0028 | 0.0068 | 0.0131 | 0.0195 | 0.0291 | 0.0387 | 7% |
| Pt–Pt | 3.226 | 1 | 0.0025 | 0.0054 | 0.0103 | 0.0153 | 0.0228 | 0.0303 | 6% |
| Pt–Pt | 3.283 | 1 | 0.0025 | 0.0055 | 0.0104 | 0.0155 | 0.0231 | 0.0307 | 3% |
| Pt–Pt | 3.292 | 1 | 0.0029 | 0.0074 | 0.0142 | 0.0211 | 0.0315 | 0.0419 | 0% |
| Pt–Pt | 3.320 | 1 | 0.0027 | 0.0066 | 0.0126 | 0.0187 | 0.0279 | 0.0371 | 1% |
| Pt–Pt | 3.348 | 1 | 0.0028 | 0.0067 | 0.0128 | 0.0191 | 0.0285 | 0.0380 | −1% |
| Pt–Pt | 3.350 | 1 | 0.0028 | 0.0068 | 0.0130 | 0.0193 | 0.0288 | 0.0383 | −2% |
| Pt–Pt | 3.379 | 1 | 0.0028 | 0.0068 | 0.0130 | 0.0194 | 0.0289 | 0.0385 | −3% |
| Pt–Pt | 3.406 | 1 | 0.0030 | 0.0076 | 0.0145 | 0.0216 | 0.0323 | 0.0430 | −2% |
| Pt–Pt | 3.615 | 1 | 0.0027 | 0.0063 | 0.0121 | 0.0179 | 0.0268 | 0.0357 | −1% |
| Pt–Pt | 3.750 | 1 | 0.0017 | 0.0028 | 0.0050 | 0.0074 | 0.0110 | 0.0146 | 23% |
| Pt–Pt | 3.837 | 1 | 0.0016 | 0.0027 | 0.0048 | 0.0071 | 0.0105 | 0.0140 | 25% |

Where a shell is narrow, a measurement sees its thermal σ² and the static variance of its lengths added together. By kind, and split at any gap of over 0.2 Å, these are:

| Pair | Contacts in the primitive cell | Mean length (Å) | Static variance (Å²) | Thermal σ² at 20 K (Å²) | At 300 K | Range of lengths (Å) | Range of σ² at 300 K |
| --- | --- | --- | --- | --- | --- | --- | --- |
| Sr–Sr | 8 | 3.276 | 0.0056 | 0.0027 | 0.0090 | 3.171 to 3.355 | 0.0080 to 0.0099 |
| Sr–Nb | 8 | 3.727 | 0.0033 | 0.0029 | 0.0111 | 3.647 to 3.793 | 0.0103 to 0.0119 |
| Sr–Pt | 32 | 3.279 | 0.0012 | 0.0026 | 0.0117 | 3.211 to 3.335 | 0.0102 to 0.0139 |
| Nb–Nb | 94 | 3.051 | 0.0537 | 0.0020 | 0.0058 | 2.777 to 3.384 | 0.0042 to 0.0104 |
| Nb–Pt | 84 | 2.867 | 0.0352 | 0.0018 | 0.0061 | 2.693 to 3.254 | 0.0041 to 0.0099 |
| Pt–Pt from 2.86 Å | 19 | 3.201 | 0.0194 | 0.0025 | 0.0161 | 2.861 to 3.406 | 0.0058 to 0.0216 |
| Pt–Pt from 3.62 Å | 3 | 3.734 | 0.0083 | 0.0020 | 0.0108 | 3.615 to 3.837 | 0.0071 to 0.0179 |

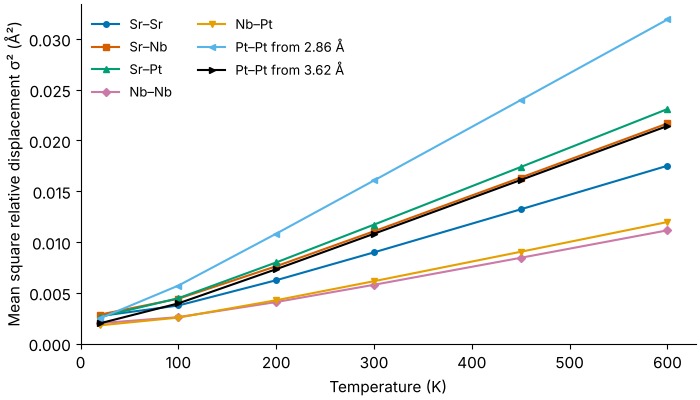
The mean σ² of each kind of near contact in F1. A stiff bond has a small value that rises slowly.

### Pair distribution

Every pair within 13.5 Å adds a Gaussian of variance σ² at its distance. With ρᵢⱼ(r) the pairs of two elements per Å and per atom, each counted from both of its atoms, ρ the atoms per Å³ and w an element's weight, G(r) = Σ wᵢ·wⱼ·ρᵢⱼ(r)/(⟨w⟩²·r) − 4πr·ρ. Here ρ = 1/18.562. For X-rays w is taken as the atomic number, and for neutrons it is the natural element's scattering length in pymatgen's table. At 300 K, in 1/Å²:

| r (Å) | X-rays | neutrons |
| --- | --- | --- |
| 1.20 | −0.81 | −0.81 |
| 1.30 | −0.88 | −0.88 |
| 1.40 | −0.95 | −0.95 |
| 1.50 | −1.02 | −1.02 |
| 1.60 | −1.08 | −1.08 |
| 1.70 | −1.15 | −1.15 |
| 1.80 | −1.22 | −1.22 |
| 1.90 | −1.29 | −1.29 |
| 2.00 | −1.35 | −1.35 |
| 2.10 | −1.42 | −1.42 |
| 2.20 | −1.49 | −1.49 |
| 2.30 | −1.56 | −1.56 |
| 2.40 | −1.62 | −1.62 |
| 2.50 | −1.59 | −1.60 |
| 2.60 | −0.11 | −0.18 |
| 2.70 | 4.26 | 4.24 |
| 2.80 | 5.40 | 5.93 |
| 2.90 | 2.85 | 3.23 |
| 3.00 | 0.70 | 0.66 |
| 3.10 | 1.80 | 1.61 |
| 3.20 | 3.58 | 3.44 |
| 3.30 | 3.43 | 3.62 |
| 3.40 | 1.06 | 1.25 |
| 3.50 | −1.27 | −1.30 |
| 3.60 | −1.97 | −1.99 |
| 3.70 | −2.01 | −2.00 |
| 3.80 | −2.09 | −2.11 |
| 3.90 | −2.41 | −2.43 |
| 4.00 | −2.66 | −2.67 |
| 4.10 | −2.75 | −2.75 |
| 4.20 | −2.66 | −2.68 |
| 4.30 | −2.03 | −2.13 |
| 4.40 | −0.19 | −0.46 |
| 4.50 | 1.99 | 1.72 |
| 4.60 | 2.66 | 2.65 |
| 4.70 | 1.27 | 1.29 |
| 4.80 | −0.72 | −0.74 |
| 4.90 | −1.94 | −1.79 |
| 5.00 | −2.04 | −1.86 |
| 5.10 | −0.70 | −0.71 |
| 5.20 | 2.03 | 1.93 |
| 5.30 | 3.18 | 3.30 |
| 5.40 | 3.10 | 3.44 |
| 5.50 | 4.29 | 4.59 |
| 5.60 | 4.69 | 4.69 |
| 5.70 | 2.52 | 2.35 |
| 5.80 | 0.02 | 0.06 |
| 5.90 | −1.57 | −1.21 |
| 6.00 | −2.77 | −2.43 |
| 6.10 | −3.55 | −3.44 |
| 6.20 | −3.50 | −3.57 |
| 6.30 | −2.58 | −2.72 |
| 6.40 | −1.29 | −1.52 |
| 6.50 | −1.22 | −1.62 |
| 6.60 | −1.80 | −2.20 |
| 6.70 | −2.08 | −2.35 |
| 6.80 | −1.87 | −2.16 |
| 6.90 | −0.19 | −0.54 |
| 7.00 | 2.38 | 2.16 |
| 7.10 | 4.35 | 4.43 |
| 7.20 | 4.54 | 4.82 |
| 7.30 | 2.49 | 2.78 |
| 7.40 | 0.43 | 0.81 |
| 7.50 | −0.92 | −0.54 |
| 7.60 | −1.43 | −1.30 |
| 7.70 | −0.77 | −0.91 |
| 7.80 | 0.16 | −0.08 |
| 7.90 | 0.70 | 0.56 |
| 8.00 | 0.82 | 0.93 |

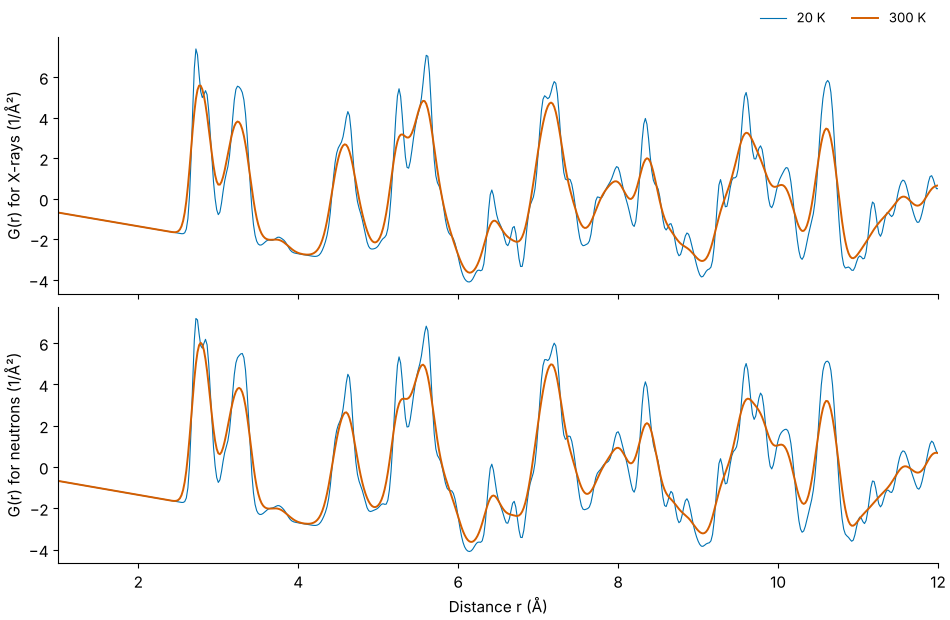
The reduced pair distribution function of F1 at 20 and 300 K, weighted for X-rays and for neutrons. The peaks' widths come from harmonic vibration alone, with no instrument's blur.

### Kinetic energies and isotopes

An atom's kinetic energy K is half of its share of every mode's energy, and its mean force constant is its mass times its mean square angular frequency. K exceeds the classical 3kT/2 by an amount that, when hot, goes as the force constant over the mass, so among one element's sites the stiffest draws the heavy isotopes most. Modes too soft to count elsewhere are given their classical energy here. For a nominal isotope one unit heavier than the element's mean mass m, whether or not it has one, ln β = (K/kT − 3/2)/(m + 1), to first order in the mass. For the first site below at 300 K that is (40.013/25.852 − 1.5)/(87.62 + 1) = 0.54×10⁻³. Between two phases at equilibrium the difference of their 1000 ln β is the vibrational part of the fractionation, per thousand. In the heaviest elements the nucleus's size matters more.

| Element | Atoms | Nearest neighbour (Å) | K at 20 K (meV) | K at 300 K | K at 600 K | Force constant (N/m) | 1000 ln β at 300 K | At 600 K |
| --- | --- | --- | --- | --- | --- | --- | --- | --- |
| Sr | 1 | 3.171 | 11.621 | 40.013 | 78.177 | 86 | 0.54 | 0.14 |
| Sr | 1 | 3.171 | 11.487 | 39.987 | 78.164 | 85 | 0.53 | 0.13 |
| Sr | 1 | 3.189 | 11.376 | 39.965 | 78.153 | 83 | 0.52 | 0.13 |
| Sr | 1 | 3.189 | 11.235 | 39.938 | 78.140 | 81 | 0.51 | 0.13 |
| Nb | 1 | 2.721 | 17.800 | 41.629 | 79.000 | 214 | 1.17 | 0.30 |
| Nb | 1 | 2.706 | 16.142 | 41.167 | 78.764 | 179 | 0.98 | 0.25 |
| Nb | 1 | 2.706 | 14.775 | 40.786 | 78.570 | 150 | 0.83 | 0.21 |
| Nb | 1 | 2.777 | 17.594 | 41.545 | 78.957 | 207 | 1.14 | 0.29 |
| Nb | 1 | 2.787 | 15.764 | 41.026 | 78.692 | 168 | 0.93 | 0.23 |
| Nb | 1 | 2.722 | 17.802 | 41.629 | 79.000 | 214 | 1.17 | 0.30 |
| Nb | 1 | 2.701 | 16.668 | 41.303 | 78.833 | 189 | 1.04 | 0.26 |
| Nb | 1 | 2.707 | 14.766 | 40.783 | 78.568 | 150 | 0.83 | 0.21 |
| Nb | 1 | 2.787 | 15.764 | 41.026 | 78.692 | 168 | 0.93 | 0.23 |
| Nb | 1 | 2.784 | 17.567 | 41.541 | 78.955 | 207 | 1.14 | 0.29 |
| Nb | 1 | 2.788 | 16.339 | 41.179 | 78.770 | 179 | 0.99 | 0.25 |
| Nb | 1 | 2.701 | 16.237 | 41.195 | 78.778 | 181 | 1.00 | 0.25 |
| Nb | 1 | 2.693 | 15.592 | 41.007 | 78.682 | 166 | 0.92 | 0.23 |
| Nb | 1 | 2.777 | 17.598 | 41.546 | 78.958 | 207 | 1.14 | 0.29 |
| Nb | 1 | 2.735 | 16.126 | 41.137 | 78.748 | 176 | 0.97 | 0.25 |
| Nb | 1 | 2.789 | 16.342 | 41.180 | 78.770 | 180 | 0.99 | 0.25 |
| Nb | 1 | 2.695 | 16.763 | 41.332 | 78.848 | 191 | 1.05 | 0.27 |
| Nb | 1 | 2.693 | 15.575 | 41.002 | 78.679 | 166 | 0.92 | 0.23 |
| Nb | 1 | 2.735 | 16.128 | 41.137 | 78.749 | 176 | 0.97 | 0.25 |
| Nb | 1 | 2.785 | 17.565 | 41.540 | 78.954 | 207 | 1.14 | 0.29 |
| Pt | 1 | 2.711 | 8.129 | 39.432 | 77.884 | 102 | 0.13 | 0.03 |
| Pt | 1 | 2.707 | 8.012 | 39.426 | 77.882 | 101 | 0.13 | 0.03 |
| Pt | 1 | 2.721 | 9.779 | 39.682 | 78.011 | 141 | 0.18 | 0.04 |
| Pt | 1 | 2.705 | 8.174 | 39.439 | 77.888 | 103 | 0.13 | 0.03 |
| Pt | 1 | 2.693 | 7.935 | 39.406 | 77.871 | 98 | 0.12 | 0.03 |
| Pt | 1 | 2.735 | 9.487 | 39.637 | 77.988 | 134 | 0.17 | 0.04 |
| Pt | 1 | 2.701 | 8.166 | 39.439 | 77.888 | 103 | 0.13 | 0.03 |
| Pt | 1 | 2.706 | 7.995 | 39.423 | 77.880 | 100 | 0.13 | 0.03 |
| Pt | 1 | 2.722 | 9.784 | 39.682 | 78.011 | 141 | 0.18 | 0.04 |
| Pt | 1 | 2.695 | 8.210 | 39.446 | 77.892 | 104 | 0.13 | 0.03 |
| Pt | 1 | 2.693 | 7.913 | 39.402 | 77.870 | 97 | 0.12 | 0.03 |
| Pt | 1 | 2.735 | 9.487 | 39.637 | 77.988 | 134 | 0.17 | 0.04 |

## Limits

The motion is harmonic, so the peaks are symmetric. These values have no error bar of their own.
